# The orderings of Ta5Sb4As5Se8N18 on framework F2

The nominal charges in Ta5Sb4As5Se8N18 are Ta +5, Sb +5, As +5, Se -2 and N -3. This lists ways in which its elements can be arranged on one framework, each relaxed, atoms and cell together. These energies come from a learned interatomic potential, not from DFT, and are for static structures at zero pressure.

Framework F2 was taken from state S4. In its cell of 40 atoms, As and Ta share sites, which gives 252 arrangements. With the shared sites taken as alike it has space group P1, and 1 symmetry operations map the cell on itself. Symmetry leaves 252 distinct ones, and all were relaxed. In 193 the atoms left the framework as they relaxed.

The mean cell, in Å and degrees: a 3.470, b 11.778, c 22.235, α 93.6, β 93.0, γ 98.3
Its other atoms, in fractional coordinates:
Sb 0.277 0.982 0.158
Sb 0.745 0.941 0.010
Sb 0.082 0.649 0.013
Sb 0.630 0.639 0.206
Se 0.361 0.397 0.645
Se 0.909 0.199 0.169
Se 0.502 0.536 0.933
Se 0.134 0.009 0.670
Se 0.117 0.810 0.887
Se 0.849 0.229 0.959
Se 0.571 0.817 0.747
Se 0.652 0.755 0.112
N 0.409 0.019 0.359
N 0.006 0.677 0.613
N 0.587 0.512 0.476
N 0.821 0.286 0.805
N 0.536 0.320 0.332
N 0.326 0.953 0.325
N 0.977 0.600 0.785
N 0.157 0.184 0.496
N 0.400 0.441 0.802
N 0.073 0.219 0.455
N 0.695 0.913 0.485
N 0.171 0.652 0.367
N 0.107 0.715 0.398
N 0.605 0.941 0.525
N 0.585 0.404 0.319
N 0.700 0.450 0.499
N 0.106 0.710 0.574
N 0.239 0.108 0.820
The shared sites:
1 0.252 0.215 0.664
2 0.154 0.947 0.799
3 0.339 0.095 0.056
4 0.493 0.637 0.825
5 0.882 0.438 0.756
6 0.350 0.307 0.851
7 0.996 0.452 0.073
8 0.728 0.139 0.753
9 0.737 0.041 0.899
10 0.508 0.430 0.147

Each line gives the elements on the shared sites in that order, the space group before relaxing if it isn't P1, the number of arrangements that symmetry makes the same as this one, the relaxed volume in Å³/atom, and the energy in meV per atom above the lowest state of Ta5Sb4As5Se8N18 that the search found. These are the 100 lowest of the 252, in no order.

Ta As Ta Ta As Ta Ta As As As, ×1, 22.38, +176.8, left the framework
Ta As As Ta As Ta As Ta As Ta, ×1, 22.53, +165.4, left the framework
Ta As As Ta Ta Ta Ta As As As, ×1, 23.48, +147.6, left the framework
As Ta Ta As Ta As As Ta Ta As, ×1, 22.73, +143.6, left the framework
As Ta As Ta Ta As As Ta As Ta, ×1, 22.79, +123.8
As Ta Ta Ta Ta As Ta As As As, ×1, 21.90, +147.7
Ta Ta As As Ta Ta As Ta As As, ×1, 21.96, +159.0
As Ta As Ta As As Ta Ta Ta As, ×1, 22.54, +177.5, left the framework
As Ta As As Ta As Ta Ta As Ta, ×1, 22.28, +178.1, left the framework
As Ta As Ta Ta As As As Ta Ta, ×1, 22.49, +153.2
Ta Ta As Ta As Ta As As As Ta, ×1, 22.46, +155.5, left the framework
Ta Ta As As Ta Ta As As Ta As, ×1, 22.23, +114.2
As As Ta Ta Ta As Ta Ta As As, ×1, 21.53, +144.2
Ta As As Ta As Ta As As Ta Ta, ×1, 22.13, +148.7, left the framework
As As As As Ta Ta Ta As Ta Ta, ×1, 22.45, +179.1, left the framework
As As Ta As Ta Ta As Ta Ta As, ×1, 22.99, +135.0, left the framework
Ta As As Ta Ta As Ta As Ta As, ×1, 22.21, +144.9, left the framework
As As Ta Ta Ta Ta Ta As As As, ×1, 22.41, +145.5, left the framework
As As As Ta Ta Ta As Ta As Ta, ×1, 22.96, +102.2
As Ta Ta As Ta Ta As Ta As As, ×1, 23.40, +106.1, left the framework
Ta Ta As Ta Ta As Ta As As As, ×1, 22.97, +129.7, left the framework
As Ta As Ta As Ta Ta As Ta As, ×1, 22.20, +149.9, left the framework
As Ta As As Ta Ta Ta As As Ta, ×1, 23.02, +167.7, left the framework
As Ta As Ta Ta Ta As As As Ta, ×1, 23.67, +100.4, left the framework
As Ta Ta As Ta Ta As As Ta As, ×1, 22.44, +120.3, left the framework
As Ta As Ta As Ta Ta Ta As As, ×1, 21.98, +136.4, left the framework
As As As As Ta Ta Ta Ta As Ta, ×1, 23.26, +169.7, left the framework
As As As Ta Ta Ta As As Ta Ta, ×1, 22.21, +125.1, left the framework
As Ta As As Ta Ta Ta As Ta As, ×1, 22.66, +119.5, left the framework
As Ta Ta Ta As Ta As Ta As As, ×1, 21.41, +153.9
As Ta As Ta Ta Ta As Ta As As, ×1, 21.91, +6.5
As As As Ta Ta Ta As Ta Ta As, ×1, 22.61, +67.0, left the framework
As As Ta Ta As Ta As Ta Ta As, ×1, 23.15, +126.8, left the framework
Ta As Ta Ta Ta As As Ta As As, ×1, 21.93, +179.2
As As As Ta As Ta Ta Ta As Ta, ×1, 23.73, +159.2, left the framework
As As As As Ta Ta Ta Ta Ta As, ×1, 23.11, +159.7, left the framework
As Ta As As Ta Ta Ta Ta As As, ×1, 22.80, +111.2, left the framework
Ta Ta Ta Ta Ta As As As As As, ×1, 23.26, +121.7, left the framework
As Ta Ta Ta As Ta As As Ta As, ×1, 21.98, +166.1
As Ta Ta As Ta Ta As As As Ta, ×1, 23.63, +176.7, left the framework
As Ta As Ta Ta Ta As As Ta As, ×1, 22.85, +52.8
As Ta Ta As As Ta Ta Ta As As, ×1, 22.41, +160.3, left the framework
Ta Ta As Ta As Ta As Ta As As, ×1, 22.30, +160.5
As Ta As Ta Ta As As Ta Ta As, ×1, 22.39, +104.6
As Ta Ta As Ta As As Ta As Ta, ×1, 22.23, +169.3, left the framework
Ta As Ta Ta Ta Ta As As As As, ×1, 23.61, +150.2, left the framework
Ta As As As Ta Ta As As Ta Ta, ×1, 22.75, +170.0, left the framework
Ta Ta As As Ta Ta As As As Ta, ×1, 24.08, +171.4, left the framework
Ta Ta As Ta As Ta As As Ta As, ×1, 22.09, +109.6
As Ta As As Ta As Ta Ta Ta As, ×1, 22.72, +168.9, left the framework
As As Ta As Ta Ta Ta Ta As As, ×1, 22.22, +143.7, left the framework
As As Ta Ta Ta Ta As As Ta As, ×1, 23.09, +121.5, left the framework
Ta Ta Ta Ta As As As As Ta As, ×1, 21.93, +172.2
As Ta Ta Ta Ta Ta As As As As, ×1, 22.51, +101.7, left the framework
Ta Ta As Ta Ta As As As Ta As, ×1, 22.50, +134.3
As Ta As As Ta Ta As As Ta Ta, ×1, 23.27, +134.7
Ta Ta As Ta Ta As As Ta As As, ×1, 22.06, +157.9
As Ta As Ta As Ta As Ta Ta As, ×1, 22.07, +111.4
As Ta Ta As Ta Ta Ta As As As, ×1, 21.91, +163.7, left the framework
As Ta As As Ta Ta As Ta As Ta, ×1, 24.65, +123.4, left the framework
As As As As Ta Ta As Ta Ta Ta, ×1, 23.65, +161.1, left the framework
As As Ta Ta Ta Ta As Ta As As, ×1, 22.84, +76.8
As As As Ta Ta Ta Ta As As Ta, ×1, 22.70, +169.2, left the framework
Ta As Ta Ta As Ta As As Ta As, ×1, 22.81, +151.6, left the framework
As As As Ta Ta As Ta Ta As Ta, ×1, 23.16, +168.3, left the framework
Ta As As Ta Ta Ta As As Ta As, ×1, 23.47, +84.1, left the framework
As As Ta As Ta As Ta Ta Ta As, ×1, 22.34, +175.2, left the framework
Ta Ta As Ta Ta Ta As As As As, ×1, 23.28, +61.5, left the framework
As Ta Ta As Ta As Ta Ta As As, ×1, 21.98, +137.2, left the framework
Ta Ta Ta Ta As Ta As As As As, ×1, 21.99, +131.0, left the framework
As Ta Ta Ta Ta As As As Ta As, ×1, 21.84, +122.6
As Ta Ta As Ta As Ta As Ta As, ×1, 21.51, +157.0, left the framework
As Ta As As Ta As As Ta Ta Ta, ×1, 22.81, +175.2, left the framework
As Ta As Ta Ta As Ta As As Ta, ×1, 22.65, +163.7, left the framework
Ta Ta As As Ta Ta Ta As As As, ×1, 22.49, +170.3, left the framework
As Ta Ta Ta Ta As As Ta As As, ×1, 21.73, +89.4
Ta As As As Ta Ta Ta As Ta As, ×1, 23.85, +175.3, left the framework
As As Ta Ta Ta As As Ta Ta As, ×1, 21.98, +135.4, left the framework
Ta As Ta Ta As Ta As Ta As As, ×1, 24.45, +173.4, left the framework
Ta As As Ta Ta Ta As Ta As As, ×1, 21.84, +122.7
Ta Ta Ta As Ta Ta As As As As, ×1, 22.25, +161.9, left the framework
As Ta As Ta Ta As Ta Ta As As, ×1, 22.18, +111.0, left the framework
Ta As As Ta Ta Ta As As As Ta, ×1, 22.68, +141.7, left the framework
Ta As Ta As Ta Ta As As Ta As, ×1, 23.00, +166.2, left the framework
As As As Ta Ta As Ta Ta Ta As, ×1, 22.32, +149.1, left the framework
Ta As As Ta As Ta Ta As Ta As, ×1, 23.07, +166.1, left the framework
As As Ta Ta Ta As As Ta As Ta, ×1, 22.08, +170.7, left the framework
Ta Ta As Ta As Ta Ta As As As, ×1, 21.81, +155.4, left the framework
As Ta As Ta Ta As Ta As Ta As, ×1, 22.14, +143.3, left the framework
As Ta As Ta As Ta As As Ta Ta, ×1, 22.39, +139.9
Ta Ta As Ta Ta As As As As Ta, ×1, 23.31, +155.9, left the framework
Ta Ta Ta As Ta As As As Ta As, ×1, 21.93, +177.5
As As As Ta Ta Ta Ta Ta As As, ×1, 22.90, +110.4
As As Ta Ta Ta Ta As As As Ta, ×1, 23.18, +164.5, left the framework
As As Ta Ta As Ta Ta Ta As As, ×1, 22.66, +157.2, left the framework
As As As Ta Ta Ta Ta As Ta As, ×1, 22.59, +135.4, left the framework
As As As Ta As Ta As Ta Ta Ta, ×1, 23.50, +179.5, left the framework
As Ta As As Ta Ta As Ta Ta As, ×1, 22.51, +87.3
As Ta As Ta As Ta As Ta As Ta, ×1, 22.29, +131.5
As Ta As Ta Ta Ta Ta As As As, ×1, 23.02, +113.8, left the framework

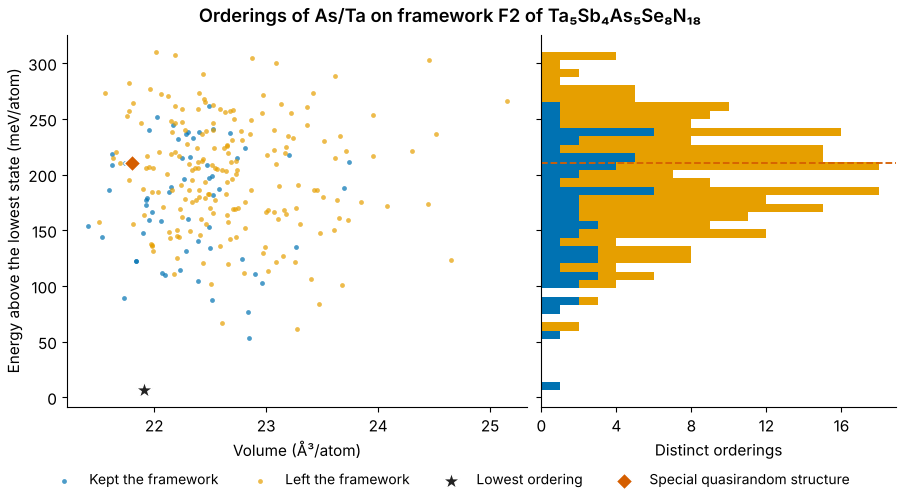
The 252 distinct orderings of As/Ta in the 40-atom cell of framework F2 lie from +6.5 to +310.4 meV/atom once relaxed. The special quasirandom structure lies at +210.5. The mean over all arrangements is +193.3. In 193 the atoms left the framework.
